# Raman spectrum: K3AgSe2O6, polymorph F2

The nominal charges in K3AgSe2O6 are K +1, Ag +1, Se +4 and O -2.

The state of this polymorph that was run is F2-1.

## The Raman tensors

A vibration scatters light if it changes the polarisability. The modes are from r²SCAN+rVV10. Third-order perturbation theory in r²SCAN, in our DFT code, gives how a shift of each atom changes the cell's polarisability. It bounds its own error by the change between its k-meshes and by a sum rule.

The log of the vibrations tells of the occupations.

It returned these slopes of the polarisability in Å², for a shift of each atom along each axis, and 0.874 Å² as the bound on any one's error. They were then made to sum to zero over the atoms, and averaged over the symmetry.

| Atom | Shift | xx | yy | zz | yz | xz | xy |
| --- | --- | --- | --- | --- | --- | --- | --- |
| O1 | x | -3.0497 | -3.4133 | -1.4305 | 0.4130 | 0.5774 | -1.2311 |
| O1 | y | -4.7043 | -13.7892 | -3.5007 | 0.9605 | 0.1503 | -1.3052 |
| O1 | z | 1.9730 | 1.0405 | 2.7069 | -1.9330 | -1.1470 | 0.3546 |
| O2 | x | 11.4692 | 0.9296 | 2.0232 | -0.1375 | 1.0932 | 0.5935 |
| O2 | y | -2.4006 | -2.2510 | -1.5642 | 0.3457 | -0.0088 | 1.6177 |
| O2 | z | 1.1128 | -0.1777 | -0.7008 | -0.5045 | 0.9264 | 0.3225 |
| O3 | x | -0.6160 | -0.1027 | 0.0929 | -0.2045 | -1.4783 | -0.5855 |
| O3 | y | -1.4579 | -2.2662 | -2.4736 | -1.8532 | -0.3797 | -0.0816 |
| O3 | z | -3.3176 | -2.0770 | -10.4250 | -0.3236 | -1.2410 | -0.4647 |
| O4 | x | -5.6427 | -1.3301 | -0.6046 | -0.9086 | 1.7922 | 1.7728 |
| O4 | y | 5.1765 | 5.1897 | 0.8868 | 1.7698 | -1.0649 | -1.8903 |
| O4 | z | 1.7405 | 0.6075 | 0.1384 | 1.4324 | -1.6794 | -0.5712 |
| O5 | x | 9.0522 | 1.8272 | 1.8956 | 0.3828 | -0.7838 | 1.7028 |
| O5 | y | 3.7191 | 2.5149 | 0.9460 | -0.2876 | -0.1989 | 1.6836 |
| O5 | z | -1.8006 | -1.5113 | -2.0353 | 0.2748 | 0.9062 | -0.4988 |
| O6 | x | -3.0645 | -0.7715 | -2.5933 | -0.7415 | -2.2746 | -0.9251 |
| O6 | y | -0.6484 | -1.5039 | -1.9762 | -2.2082 | -0.4282 | -0.6821 |
| O6 | z | -4.2270 | -2.3461 | -11.0477 | -3.1342 | -2.6272 | -0.6168 |
| O7 | x | 3.0659 | 0.7739 | 2.5927 | 0.7431 | 2.2756 | 0.9254 |
| O7 | y | 0.6478 | 1.5056 | 1.9764 | 2.2061 | 0.4288 | 0.6823 |
| O7 | z | 4.2253 | 2.3485 | 11.0415 | 3.1363 | 2.6265 | 0.6212 |
| O8 | x | 5.6680 | 1.3277 | 0.6061 | 0.9131 | -1.8010 | -1.7815 |
| O8 | y | -5.1807 | -5.1795 | -0.8862 | -1.7756 | 1.0689 | 1.8910 |
| O8 | z | -1.7548 | -0.6086 | -0.1438 | -1.4326 | 1.6838 | 0.5776 |
| O9 | x | -9.0364 | -1.8176 | -1.8926 | -0.3860 | 0.7893 | -1.7095 |
| O9 | y | -3.7183 | -2.5015 | -0.9466 | 0.2841 | 0.2002 | -1.6859 |
| O9 | z | 1.8107 | 1.5160 | 2.0394 | -0.2733 | -0.9041 | 0.4994 |
| O10 | x | 0.6026 | 0.1000 | -0.0971 | 0.2047 | 1.4813 | 0.5889 |
| O10 | y | 1.4643 | 2.2593 | 2.4852 | 1.8554 | 0.3767 | 0.0792 |
| O10 | z | 3.3237 | 2.0590 | 10.4234 | 0.3277 | 1.2339 | 0.4593 |
| O11 | x | 3.0950 | 3.4219 | 1.4380 | -0.4053 | -0.5844 | 1.2097 |
| O11 | y | 4.7127 | 13.6878 | 3.4950 | -0.9477 | -0.1585 | 1.2937 |
| O11 | z | -1.9849 | -1.0441 | -2.7108 | 1.9231 | 1.1552 | -0.3489 |
| O12 | x | -11.4574 | -0.9061 | -2.0291 | 0.1375 | -1.1048 | -0.5754 |
| O12 | y | 2.4280 | 2.2450 | 1.5748 | -0.3517 | 0.0150 | -1.6126 |
| O12 | z | -1.1305 | 0.1823 | 0.6896 | 0.5107 | -0.9314 | -0.3240 |
| O13 | x | -5.3291 | -0.8502 | -2.1723 | 0.0968 | 1.8569 | -1.5343 |
| O13 | y | -1.9408 | -1.5347 | -1.6932 | 0.7544 | 0.6358 | -1.6822 |
| O13 | z | 2.0044 | 0.7564 | 3.1204 | -1.0233 | -2.0224 | 0.4427 |
| O14 | x | 6.1070 | 0.9532 | 2.7285 | 0.0400 | 2.0688 | -1.2199 |
| O14 | y | -1.8736 | -1.2846 | -1.5280 | 0.7214 | -0.4222 | 1.6654 |
| O14 | z | 2.2991 | 0.6840 | 3.5107 | -0.7434 | 2.2688 | -0.3456 |
| O15 | x | 0.2572 | 0.0469 | -0.1030 | -0.0528 | -1.2521 | -1.0324 |
| O15 | y | -1.2217 | -2.0198 | -3.3693 | -2.6486 | -0.0195 | 0.0324 |
| O15 | z | -1.2446 | -1.0253 | -7.7685 | -2.6464 | -0.0135 | -0.0693 |
| O16 | x | -0.2549 | -0.0470 | 0.1032 | 0.0527 | 1.2504 | 1.0318 |
| O16 | y | 1.2210 | 2.0204 | 3.3672 | 2.6477 | 0.0196 | -0.0325 |
| O16 | z | 1.2440 | 1.0236 | 7.7681 | 2.6450 | 0.0134 | 0.0699 |
| O17 | x | 5.3336 | 0.8505 | 2.1734 | -0.0967 | -1.8583 | 1.5344 |
| O17 | y | 1.9402 | 1.5364 | 1.6926 | -0.7555 | -0.6359 | 1.6824 |
| O17 | z | -2.0050 | -0.7589 | -3.1203 | 1.0231 | 2.0233 | -0.4426 |
| O18 | x | -6.1007 | -0.9527 | -2.7272 | -0.0396 | -2.0688 | 1.2202 |
| O18 | y | 1.8732 | 1.2880 | 1.5278 | -0.7219 | 0.4226 | -1.6654 |
| O18 | z | -2.2991 | -0.6846 | -3.5110 | 0.7433 | -2.2687 | 0.3464 |
| K1 | x | 0.2973 | -0.0190 | -0.2440 | -0.0507 | 0.2219 | -0.2018 |
| K1 | y | 0.0150 | 0.1258 | -0.1409 | -0.1383 | -0.0900 | -0.0581 |
| K1 | z | -0.1403 | -0.1379 | 0.0841 | -0.0905 | -0.0498 | -0.1269 |
| K2 | x | 0.3601 | 0.0762 | -0.0363 | 0.0317 | 0.5362 | 0.0777 |
| K2 | y | 0.6046 | -0.0943 | 0.2472 | 0.2496 | -0.2504 | -0.1343 |
| K2 | z | 0.5614 | 0.4304 | -0.4700 | -0.0381 | 0.0927 | 0.0040 |
| K3 | x | 0.2635 | -0.1089 | -0.3125 | -0.1740 | 0.2065 | 0.1639 |
| K3 | y | 0.0679 | 0.2388 | 0.0884 | 0.0115 | -0.0146 | -0.0078 |
| K3 | z | -0.1515 | -0.3451 | -0.0802 | -0.3136 | 0.0584 | 0.1114 |
| K4 | x | 0.0050 | 0.0009 | -0.0002 | -0.0003 | -0.0007 | 0.0020 |
| K4 | y | 0.0026 | 0.0012 | 0.0018 | -0.0004 | 0.0006 | -0.0007 |
| K4 | z | 0.0001 | -0.0016 | 0.0019 | -0.0007 | -0.0003 | 0.0012 |
| K5 | x | -0.3703 | -0.0769 | 0.0336 | -0.0317 | -0.5328 | -0.0754 |
| K5 | y | -0.6059 | 0.0801 | -0.2492 | -0.2468 | 0.2503 | 0.1339 |
| K5 | z | -0.5563 | -0.4267 | 0.4713 | 0.0378 | -0.0950 | -0.0046 |
| K6 | x | -0.2957 | 0.0195 | 0.2440 | 0.0510 | -0.2217 | 0.2014 |
| K6 | y | -0.0160 | -0.1271 | 0.1405 | 0.1383 | 0.0894 | 0.0580 |
| K6 | z | 0.1399 | 0.1403 | -0.0836 | 0.0917 | 0.0494 | 0.1262 |
| K7 | x | 0.1246 | 0.0319 | 0.1498 | -0.0011 | 0.7968 | 0.2505 |
| K7 | y | 0.5639 | -0.2168 | 0.6763 | -0.1029 | -0.1043 | 0.0633 |
| K7 | z | 0.3963 | -0.1337 | -0.8533 | 0.3743 | 0.1062 | 0.0364 |
| K8 | x | -0.2615 | 0.1087 | 0.3139 | 0.1738 | -0.2066 | -0.1646 |
| K8 | y | -0.0682 | -0.2347 | -0.0889 | -0.0104 | 0.0150 | 0.0076 |
| K8 | z | 0.1512 | 0.3456 | 0.0791 | 0.3143 | -0.0583 | -0.1114 |
| K9 | x | -0.1213 | -0.0310 | -0.1505 | 0.0015 | -0.7981 | -0.2508 |
| K9 | y | -0.5644 | 0.2125 | -0.6755 | 0.1029 | 0.1043 | -0.0633 |
| K9 | z | -0.3970 | 0.1341 | 0.8506 | -0.3742 | -0.1055 | -0.0365 |
| Se1 | x | -10.0468 | 1.9763 | -0.8168 | 0.1120 | -1.4075 | 2.3090 |
| Se1 | y | 9.3070 | 15.9876 | 7.7124 | -0.9020 | 0.2936 | -0.5771 |
| Se1 | z | -0.1041 | -1.6998 | 6.2006 | 3.6306 | 0.8077 | -0.1598 |
| Se2 | x | -1.4136 | 1.0701 | 1.1121 | 1.0700 | 1.7937 | -2.7860 |
| Se2 | y | -8.2902 | -6.6582 | -1.4572 | -0.0566 | 1.7749 | 0.8343 |
| Se2 | z | 5.2057 | 2.4267 | 9.9136 | 0.2495 | 2.8466 | 1.2430 |
| Se3 | x | 1.3796 | -1.0747 | -1.1206 | -1.0724 | -1.7960 | 2.8022 |
| Se3 | y | 8.2973 | 6.6464 | 1.4562 | 0.0626 | -1.7803 | -0.8336 |
| Se3 | z | -5.1986 | -2.4292 | -9.9003 | -0.2498 | -2.8540 | -1.2523 |
| Se4 | x | 9.9748 | -1.9942 | 0.8117 | -0.1206 | 1.4256 | -2.3177 |
| Se4 | y | -9.3397 | -15.8617 | -7.7265 | 0.8887 | -0.2889 | 0.5922 |
| Se4 | z | 0.1417 | 1.6922 | -6.1829 | -3.6357 | -0.8060 | 0.1524 |
| Se5 | x | -1.1975 | -0.7674 | -0.9246 | 0.3191 | -3.5104 | 4.4885 |
| Se5 | y | 5.6810 | 5.3192 | 8.0375 | 1.4183 | 0.2955 | -0.1651 |
| Se5 | z | -3.5752 | -0.2694 | 1.7045 | 5.0836 | -0.3429 | 0.3937 |
| Se6 | x | 1.1957 | 0.7666 | 0.9241 | -0.3186 | 3.5097 | -4.4890 |
| Se6 | y | -5.6803 | -5.3190 | -8.0349 | -1.4172 | -0.2942 | 0.1652 |
| Se6 | z | 3.5750 | 0.2710 | -1.7044 | -5.0816 | 0.3421 | -0.3946 |
| Ag1 | x | 1.3024 | -1.3487 | 0.1807 | -0.1910 | -1.5577 | -0.6099 |
| Ag1 | y | -1.1759 | 0.8045 | -0.7260 | 0.9240 | -0.3744 | 0.5128 |
| Ag1 | z | -1.4413 | 1.5804 | 0.8819 | -0.3457 | 0.2140 | 0.0001 |
| Ag2 | x | 0.0126 | 0.0017 | 0.0106 | -0.0010 | 0.0019 | 0.0079 |
| Ag2 | y | -0.0144 | -0.0120 | -0.0026 | 0.0029 | -0.0019 | -0.0072 |
| Ag2 | z | -0.0088 | -0.0012 | -0.0070 | 0.0002 | 0.0069 | 0.0015 |
| Ag3 | x | -1.3080 | 1.3290 | -0.1789 | 0.1911 | 1.5601 | 0.6071 |
| Ag3 | y | 1.1791 | -0.8090 | 0.7278 | -0.9195 | 0.3741 | -0.5100 |
| Ag3 | z | 1.4324 | -1.5604 | -0.8810 | 0.3461 | -0.2151 | 0.0044 |

Summing over the atoms with a mode's eigenvector, over the roots of the masses, gives its Raman tensor, in Å²/√amu. A degenerate mode has one for each partner.

| cm⁻¹ | Symmetry | xx | yy | zz | yz | xz | xy |
| --- | --- | --- | --- | --- | --- | --- | --- |
| 20.3 | A | -0.001 | -0.001 | -0.001 | 0.000 | 0.000 | -0.001 |
| 33.8 | A | 0.000 | 0.002 | -0.002 | 0.001 | 0.000 | 0.001 |
| 35.9 | A | 0.036 | -0.016 | 0.158 | -0.111 | 0.023 | -0.010 |
| 44.0 | A | -0.073 | -0.068 | 0.091 | -0.014 | 0.089 | 0.038 |
| 44.3 | A | -0.002 | -0.003 | 0.005 | -0.001 | 0.004 | 0.001 |
| 47.5 | A | 0.000 | 0.000 | -0.001 | 0.000 | 0.000 | -0.001 |
| 50.7 | A | 0.121 | -0.009 | 0.033 | -0.094 | 0.066 | -0.014 |
| 52.2 | A | 0.155 | 0.146 | -0.029 | -0.076 | 0.007 | -0.170 |
| 60.0 | A | 0.002 | -0.001 | 0.001 | 0.001 | -0.001 | 0.000 |
| 65.4 | A | 0.002 | 0.000 | 0.001 | 0.001 | 0.000 | -0.001 |
| 66.3 | A | 0.095 | -0.054 | 0.073 | 0.038 | -0.002 | 0.104 |
| 68.5 | A | 0.000 | -0.001 | 0.000 | 0.000 | 0.000 | -0.002 |
| 69.3 | A | 0.053 | -0.199 | 0.124 | 0.053 | -0.012 | -0.163 |
| 74.7 | A | 0.177 | -0.147 | -0.008 | 0.113 | 0.041 | 0.043 |
| 74.8 | A | -0.036 | 0.030 | 0.001 | -0.023 | -0.008 | -0.009 |
| 79.9 | A | -0.003 | -0.003 | -0.002 | -0.001 | -0.001 | -0.001 |
| 84.0 | A | -0.001 | -0.017 | -0.018 | -0.005 | -0.001 | 0.001 |
| 84.5 | A | 0.025 | -0.235 | -0.250 | -0.063 | -0.002 | 0.031 |
| 88.3 | A | 0.000 | 0.000 | 0.001 | 0.000 | 0.000 | -0.002 |
| 89.6 | A | -0.019 | -0.151 | -0.080 | -0.012 | -0.052 | 0.088 |
| 91.6 | A | -0.094 | -0.097 | 0.102 | 0.012 | 0.039 | -0.026 |
| 94.8 | A | -0.092 | -0.145 | -0.015 | 0.141 | -0.014 | 0.023 |
| 95.6 | A | -0.003 | -0.001 | 0.001 | 0.004 | 0.000 | 0.001 |
| 98.1 | A | 0.023 | 0.143 | 0.091 | 0.150 | -0.013 | 0.054 |
| 99.6 | A | 0.001 | 0.001 | 0.000 | 0.001 | -0.001 | 0.000 |
| 101.7 | A | 0.000 | 0.000 | -0.001 | -0.001 | -0.001 | 0.000 |
| 103.8 | A | -0.168 | 0.042 | 0.109 | 0.102 | 0.055 | 0.028 |
| 105.2 | A | -0.004 | 0.000 | 0.003 | 0.002 | 0.000 | 0.000 |
| 108.2 | A | -0.238 | 0.076 | 0.127 | 0.155 | -0.153 | -0.048 |
| 111.4 | A | 0.000 | 0.002 | 0.000 | 0.000 | 0.001 | 0.001 |
| 114.3 | A | -0.005 | -0.001 | -0.004 | 0.001 | 0.000 | 0.000 |
| 115.0 | A | -0.149 | -0.020 | -0.215 | 0.085 | 0.059 | -0.038 |
| 115.6 | A | 0.107 | -0.086 | 0.008 | -0.020 | 0.049 | -0.016 |
| 118.6 | A | -0.041 | -0.001 | -0.003 | 0.113 | -0.043 | 0.000 |
| 121.2 | A | -0.001 | 0.001 | -0.001 | -0.002 | 0.001 | -0.001 |
| 122.4 | A | -0.103 | -0.162 | -0.071 | -0.033 | -0.048 | 0.062 |
| 122.5 | A | -0.008 | -0.013 | -0.006 | -0.003 | -0.004 | 0.005 |
| 125.9 | A | 0.000 | -0.002 | 0.000 | 0.000 | 0.000 | 0.000 |
| 131.8 | A | 0.042 | -0.311 | -0.201 | -0.080 | -0.134 | 0.025 |
| 132.3 | A | -0.002 | 0.013 | 0.006 | 0.003 | 0.005 | 0.000 |
| 136.2 | A | -0.142 | -0.046 | 0.043 | -0.064 | 0.025 | -0.006 |
| 137.6 | A | 0.210 | -0.166 | 0.228 | -0.042 | 0.129 | -0.157 |
| 138.6 | A | 0.003 | 0.002 | 0.001 | 0.000 | 0.001 | -0.002 |
| 143.1 | A | -0.027 | -0.145 | 0.095 | -0.038 | -0.216 | 0.019 |
| 143.3 | A | 0.004 | 0.012 | -0.014 | 0.006 | 0.030 | -0.006 |
| 144.2 | A | -0.055 | 0.077 | 0.095 | -0.023 | 0.124 | 0.173 |
| 147.3 | A | -0.003 | -0.007 | -0.001 | 0.000 | -0.001 | -0.001 |
| 150.2 | A | 0.000 | -0.002 | 0.001 | 0.000 | 0.000 | 0.000 |
| 152.2 | A | -0.002 | -0.009 | 0.000 | 0.000 | -0.001 | -0.002 |
| 153.2 | A | -0.244 | -0.833 | -0.076 | -0.015 | -0.105 | -0.183 |
| 155.8 | A | 0.131 | 0.467 | -0.078 | 0.036 | 0.054 | 0.017 |
| 155.8 | A | 0.118 | 0.422 | -0.070 | 0.033 | 0.048 | 0.016 |
| 160.5 | A | 0.000 | -0.004 | 0.000 | 0.000 | 0.000 | -0.001 |
| 162.9 | A | -0.151 | -0.201 | 0.055 | -0.028 | -0.077 | 0.045 |
| 171.3 | A | -0.152 | -0.146 | -0.122 | 0.038 | -0.010 | -0.091 |
| 171.6 | A | 0.001 | 0.002 | 0.000 | 0.001 | 0.000 | 0.000 |
| 179.0 | A | -0.004 | -0.038 | -0.026 | 0.033 | 0.029 | -0.006 |
| 179.2 | A | 0.013 | 0.158 | 0.102 | -0.132 | -0.107 | 0.029 |
| 188.8 | A | -0.024 | 0.502 | 0.018 | -0.225 | 0.154 | 0.011 |
| 192.0 | A | 0.000 | -0.008 | 0.000 | 0.003 | -0.002 | 0.000 |
| 203.4 | A | 0.098 | 0.161 | -0.135 | 0.201 | 0.109 | 0.152 |
| 203.8 | A | 0.000 | 0.004 | 0.000 | 0.000 | 0.000 | 0.000 |
| 212.1 | A | 0.004 | -0.022 | -0.001 | 0.001 | 0.000 | 0.000 |
| 213.4 | A | -0.146 | 0.991 | 0.023 | -0.014 | 0.022 | 0.001 |
| 225.6 | A | 0.000 | -0.008 | 0.001 | 0.000 | -0.002 | -0.001 |
| 226.8 | A | 0.091 | 0.208 | -0.249 | 0.057 | 0.217 | 0.182 |
| 230.0 | A | 0.004 | -0.009 | -0.005 | 0.002 | 0.003 | 0.003 |
| 245.7 | A | 0.036 | -0.017 | 0.140 | -0.251 | 0.102 | -0.087 |
| 275.3 | A | 0.000 | -0.001 | -0.001 | 0.001 | -0.001 | 0.002 |
| 328.3 | A | -0.420 | 0.416 | -0.012 | -0.241 | 0.361 | -0.249 |
| 330.7 | A | -0.001 | 0.005 | -0.001 | -0.001 | 0.003 | -0.006 |
| 355.8 | A | 0.000 | 0.000 | 0.001 | 0.000 | 0.002 | 0.002 |
| 358.7 | A | -0.002 | 0.000 | 0.001 | 0.000 | 0.001 | 0.001 |
| 359.4 | A | -0.652 | 0.482 | 0.201 | 0.586 | -0.153 | 0.268 |
| 361.6 | A | 0.161 | 0.062 | -0.221 | 0.024 | -0.626 | -0.591 |
| 373.2 | A | -0.002 | 0.001 | 0.004 | -0.002 | -0.001 | -0.001 |
| 378.5 | A | 0.583 | -0.025 | -0.882 | 0.238 | 0.379 | 0.231 |
| 384.4 | A | 0.580 | 0.040 | -0.259 | 0.559 | -0.464 | -0.146 |
| 385.0 | A | -0.040 | -0.004 | 0.013 | -0.037 | 0.033 | 0.011 |
| 412.0 | A | 0.036 | 1.558 | -0.511 | 0.463 | 0.541 | 0.427 |
| 421.5 | A | 0.000 | 0.023 | -0.005 | 0.005 | 0.005 | 0.005 |
| 427.9 | A | 0.000 | -0.001 | 0.000 | 0.000 | 0.000 | 0.000 |
| 440.2 | A | 0.001 | 0.002 | -0.003 | 0.002 | 0.000 | 0.000 |
| 441.3 | A | 0.161 | 0.345 | -0.433 | 0.425 | 0.122 | -0.036 |
| 448.9 | A | -0.427 | 0.503 | -0.062 | -0.441 | -0.017 | -0.039 |
| 464.3 | A | -0.530 | -1.928 | -0.495 | -0.093 | 0.075 | 0.594 |
| 484.7 | A | -0.003 | -0.008 | -0.001 | -0.001 | 0.001 | 0.001 |
| 670.7 | A | 0.013 | -0.001 | 0.002 | 0.002 | -0.004 | 0.001 |
| 686.8 | A | 3.153 | -2.049 | -0.322 | 0.265 | 0.497 | -0.180 |
| 699.8 | A | 1.937 | 0.987 | 0.347 | -0.746 | -0.201 | 1.335 |
| 701.9 | A | 0.051 | 0.023 | 0.008 | -0.020 | -0.004 | 0.032 |
| 730.3 | A | -0.005 | 0.030 | 0.005 | -0.004 | -0.001 | 0.007 |
| 737.9 | A | -2.971 | -3.151 | -1.291 | 0.821 | -0.408 | -0.365 |
| 746.2 | A | 0.003 | 1.073 | 2.074 | 1.331 | 0.247 | -0.181 |
| 759.7 | A | 0.005 | 0.004 | 0.006 | 0.002 | -0.013 | 0.010 |
| 760.5 | A | -0.013 | -0.006 | 0.010 | 0.006 | -0.012 | 0.012 |
| 761.9 | A | 0.225 | -0.117 | -0.622 | -0.264 | 1.382 | -1.172 |
| 772.2 | A | 4.065 | 3.258 | -0.096 | 0.057 | -1.288 | -0.345 |
| 781.0 | A | -0.013 | 0.001 | 0.001 | 0.000 | 0.003 | 0.003 |
| 807.7 | A | 0.047 | 0.017 | 0.055 | 0.018 | 0.009 | 0.001 |
| 810.2 | A | 3.153 | 1.224 | 3.680 | 1.262 | 0.625 | 0.149 |
| 819.3 | A | 0.007 | -0.001 | 0.006 | 0.002 | 0.000 | -0.001 |
| 830.5 | A | -2.798 | -1.148 | -2.355 | 0.230 | 0.106 | 0.124 |
| 843.0 | A | 0.008 | -0.001 | 0.011 | 0.003 | 0.000 | -0.001 |
| 850.6 | A | -2.662 | -1.992 | -5.362 | -0.716 | -0.912 | -0.368 |

## The lines of a powder

A powder sees only a tensor's mean a and its anisotropy γ, summed in squares over any partners. The activity, here for each primitive cell, is 45a² + 7γ², and the depolarisation ratio is 3γ²/(45a² + 4γ²), which is 0.75 unless the mode keeps the whole symmetry. For the strongest line, at 851 cm⁻¹ (A), a² = 11.1445 and γ² = 13.9858 Å⁴/amu, so 45a² + 7γ² = 599.40. A line's area is the activity times (ν₀ − ν)⁴ (n + 1)/ν, where ν₀ is the laser's 18,797 cm⁻¹ and n is the mode's occupation, here 0.017 at 300 K. These modes include polar ones. Light that is sent straight back makes a wave along its own path, whose field mixes those modes and moves some of their scattering to other frequencies. So the waves were found for 300 directions, and each one's scattering was shared among the modes that it is made of, with a weight of 1/(1 + (Δ/15 cm⁻¹)⁴) for its distance Δ from each. That usually lowers a polar line's activity, and mixing can raise it. The depolarisation ratios are those of the plain tensors. For this line the activity that is seen becomes 598.96. As the share of the light that is sent straight back, this line's is 69.4 × 10⁻⁹ per cm and steradian.

| cm⁻¹ | Symmetry | a² | γ² | Activity (Å⁴/amu) | Activity seen | Depolarisation | Area (strongest = 100) | Kinetic energy and motion |
| --- | --- | --- | --- | --- | --- | --- | --- | --- |
| 20.3 | A | 0 | 0 | 0.0001 | 0.0001 | 0.35 | 0.0 | Ag 71%, O 16% |
| 33.8 | A | 0 | 0 | 0.0001 | 0.0001 | 0.72 | 0.0 | Ag 45%, Se 20%, K 20% |
| 35.9 | A | 0.0035 | 0.0631 | 0.600 | 0.600 | 0.46 | 17.6 | Ag 58%, K 16% |
| 44.0 | A | 0.0003 | 0.0548 | 0.396 | 0.395 | 0.71 | 7.9 | Ag 43%, Se 22%, O 18% |
| 44.3 | A | 0 | 0.0001 | 0.0009 | 0.0007 | 0.75 | 0.0 | Ag 47%, Se 22%, K 16% |
| 47.5 | A | 0 | 0 | 0 | 0 | 0.57 | 0.0 | Ag 61%, K 20% |
| 50.7 | A | 0.0023 | 0.0530 | 0.476 | 0.475 | 0.50 | 7.2 | O 34%, Se 29%, K 21% |
| 52.2 | A | 0.0083 | 0.137 | 1.33 | 1.33 | 0.45 | 19.1 | K 28%, Ag 28%, O 23% |
| 60.0 | A | 0 | 0 | 0.0001 | 0.0001 | 0.69 | 0.0 | Ag 41%, O 25%, Se 21% |
| 65.4 | A | 0 | 0 | 0.0001 | 0.0001 | 0.42 | 0.0 | K 28%, O 27%, Se 23% |
| 66.3 | A | 0.0014 | 0.0563 | 0.459 | 0.459 | 0.58 | 4.2 | Ag 35%, O 31%, Se 19% |
| 68.5 | A | 0 | 0 | 0.0001 | 0.0014 | 0.69 | 0.0 | Ag 40%, O 27%, K 18% |
| 69.3 | A | 0.0001 | 0.176 | 1.23 | 1.23 | 0.75 | 10.4 | O 40%, Se 23%, Ag 22% |
| 74.7 | A | 0.0001 | 0.128 | 0.902 | 0.908 | 0.75 | 6.7 | Se 36%, O 31%, K 19%; shifts SeO₃ groups |
| 74.8 | A | 0 | 0.0053 | 0.0371 | 0.0328 | 0.75 | 0.2 | O 48%, Se 27%, K 17% |
| 79.9 | A | 0 | 0 | 0.0004 | 0.0010 | 0.09 | 0.0 | O 38%, K 32%, Se 20% |
| 84.0 | A | 0.0001 | 0.0004 | 0.0089 | 0.0708 | 0.14 | 0.4 | O 41%, Se 27%, K 20% |
| 84.5 | A | 0.0234 | 0.0868 | 1.66 | 1.60 | 0.19 | 9.4 | Se 40%, O 29%, K 26% |
| 88.3 | A | 0 | 0 | 0.0001 | 0.0046 | 0.68 | 0.0 | Se 41%, O 24%, Ag 18% |
| 89.6 | A | 0.0069 | 0.0446 | 0.623 | 0.618 | 0.27 | 3.3 | Se 37%, O 32%, K 18% |
| 91.6 | A | 0.0009 | 0.0460 | 0.360 | 0.360 | 0.62 | 1.8 | Se 41%, O 28%, K 26% |
| 94.8 | A | 0.0070 | 0.0748 | 0.840 | 0.841 | 0.36 | 4.0 | Se 38%, K 33%, O 28% |
| 95.6 | A | 0 | 0.0001 | 0.0004 | 0.0006 | 0.63 | 0.0 | O 32%, Se 31%, K 27% |
| 98.1 | A | 0.0073 | 0.0877 | 0.944 | 0.945 | 0.39 | 4.2 | K 57%, O 28%, Se 16% |
| 99.6 | A | 0 | 0 | 0.0001 | 0.0009 | 0.32 | 0.0 | K 47%, O 34% |
| 101.7 | A | 0 | 0 | 0 | 0.0058 | 0.73 | 0.0 | K 43%, O 36% |
| 103.8 | A | 0 | 0.105 | 0.739 | 0.731 | 0.75 | 3.0 | K 54%, O 21% |
| 105.2 | A | 0 | 0.0001 | 0.0004 | 0.0021 | 0.75 | 0.0 | K 36%, Se 33%, O 24% |
| 108.2 | A | 0.0001 | 0.266 | 1.87 | 1.86 | 0.75 | 7.0 | O 45%, K 35%, Se 19% |
| 111.4 | A | 0 | 0 | 0.0001 | 0.0001 | 0.51 | 0.0 | K 55%, O 21%, Ag 16% |
| 114.3 | A | 0 | 0 | 0.0006 | 0.0008 | 0.08 | 0.0 | K 64%, O 28% |
| 115.0 | A | 0.0163 | 0.0657 | 1.19 | 1.19 | 0.20 | 4.0 | O 39%, Se 37%, K 22% |
| 115.6 | A | 0.0001 | 0.0370 | 0.263 | 0.263 | 0.73 | 0.9 | K 48%, O 31%, Se 21% |
| 118.6 | A | 0.0002 | 0.0451 | 0.325 | 0.325 | 0.71 | 1.0 | O 58%, K 32%; turns SeO₃ groups |
| 121.2 | A | 0 | 0 | 0.0001 | 0.0002 | 0.72 | 0.0 | K 48%, O 39% |
| 122.4 | A | 0.0126 | 0.0281 | 0.764 | 0.764 | 0.12 | 2.3 | K 52%, O 26%, Se 22% |
| 122.5 | A | 0.0001 | 0.0002 | 0.0052 | 0.0043 | 0.13 | 0.0 | K 64%, Se 19%, O 16% |
| 125.9 | A | 0 | 0 | 0 | 0.0008 | 0.32 | 0.0 | K 61%, O 16%, Se 15% |
| 131.8 | A | 0.0245 | 0.173 | 2.31 | 2.31 | 0.29 | 6.1 | K 54%, O 25%, Se 19% |
| 132.3 | A | 0 | 0.0003 | 0.0034 | 0.0046 | 0.29 | 0.0 | K 48%, O 28%, Se 22% |
| 136.2 | A | 0.0024 | 0.0400 | 0.386 | 0.385 | 0.45 | 1.0 | K 45%, O 31%, Se 19% |
| 137.6 | A | 0.0082 | 0.277 | 2.31 | 2.31 | 0.56 | 5.7 | K 37%, Se 33%, O 29% |
| 138.6 | A | 0 | 0 | 0.0003 | 0.0008 | 0.20 | 0.0 | K 63%, Se 20% |
| 143.1 | A | 0.0007 | 0.189 | 1.35 | 1.35 | 0.72 | 3.1 | K 66%, O 16% |
| 143.3 | A | 0 | 0.0034 | 0.0237 | 0.0283 | 0.75 | 0.1 | K 65%, O 20% |
| 144.2 | A | 0.0015 | 0.157 | 1.17 | 1.16 | 0.68 | 2.6 | K 51%, O 39% |
| 147.3 | A | 0 | 0 | 0.0008 | 0.0008 | 0.16 | 0.0 | K 48%, O 33% |
| 150.2 | A | 0 | 0 | 0.0001 | 0.0077 | 0.48 | 0.0 | K 54%, O 34% |
| 152.2 | A | 0 | 0.0001 | 0.0011 | 0.0183 | 0.24 | 0.0 | K 57%, O 27% |
| 153.2 | A | 0.148 | 0.609 | 10.9 | 10.9 | 0.20 | 22.3 | O 44%, K 34%, Se 21% |
| 155.8 | A | 0.0301 | 0.240 | 3.03 | 3.28 | 0.31 | 6.5 | K 59%, O 30% |
| 155.8 | A | 0.0245 | 0.196 | 2.48 | 2.22 | 0.31 | 4.4 | K 61%, O 28% |
| 160.5 | A | 0 | 0 | 0.0002 | 0.0092 | 0.34 | 0.0 | K 61%, O 28% |
| 162.9 | A | 0.0097 | 0.0815 | 1.01 | 1.01 | 0.32 | 1.8 | K 75%, O 17% |
| 171.3 | A | 0.0196 | 0.0301 | 1.09 | 1.09 | 0.09 | 1.8 | K 54%, O 34% |
| 171.6 | A | 0 | 0 | 0.0001 | 0.0017 | 0.24 | 0.0 | K 73%, O 23% |
| 179.0 | A | 0.0005 | 0.0067 | 0.0693 | 0.115 | 0.40 | 0.2 | K 45%, O 44% |
| 179.2 | A | 0.0083 | 0.104 | 1.10 | 1.06 | 0.40 | 1.7 | O 50%, K 43% |
| 188.8 | A | 0.0273 | 0.479 | 4.58 | 4.59 | 0.46 | 6.6 | O 58%, K 38%; turns SeO₃ groups |
| 192.0 | A | 0 | 0.0001 | 0.0010 | 0.0014 | 0.43 | 0.0 | K 58%, O 32% |
| 203.4 | A | 0.0017 | 0.300 | 2.17 | 2.18 | 0.71 | 2.8 | K 56%, O 31% |
| 203.8 | A | 0 | 0 | 0.0002 | 0.0016 | 0.37 | 0.0 | K 59%, O 24% |
| 212.1 | A | 0 | 0.0006 | 0.0058 | 0.0940 | 0.41 | 0.1 | O 62%, K 32% |
| 213.4 | A | 0.0836 | 1.13 | 11.7 | 11.6 | 0.41 | 13.6 | O 61%, K 28% |
| 225.6 | A | 0 | 0.0001 | 0.0009 | 0.0585 | 0.47 | 0.1 | O 63%, K 27%; turns SeO₃ groups |
| 226.8 | A | 0.0003 | 0.421 | 2.96 | 2.87 | 0.74 | 3.1 | O 59%, K 20% |
| 230.0 | A | 0 | 0.0002 | 0.0020 | 0.0211 | 0.48 | 0.0 | O 65%, Ag 16% |
| 245.7 | A | 0.0028 | 0.262 | 1.96 | 1.96 | 0.67 | 1.8 | O 74%; turns SeO₃ groups, stretching Ag–O |
| 275.3 | A | 0 | 0 | 0.0001 | 0.0001 | 0.64 | 0.0 | O 66%, Ag 18% |
| 328.3 | A | 0 | 1.27 | 8.92 | 8.92 | 0.75 | 5.4 | O 93%; bends SeO₃ groups |
| 330.7 | A | 0 | 0.0002 | 0.0013 | 0.0011 | 0.69 | 0.0 | O 90%; bends SeO₃ groups |
| 355.8 | A | 0 | 0 | 0.0001 | 0.0081 | 0.75 | 0.0 | O 89%; bends SeO₃ groups |
| 358.7 | A | 0 | 0 | 0.0001 | 0.0209 | 0.70 | 0.0 | O 89%; bends SeO₃ groups |
| 359.4 | A | 0.0001 | 2.36 | 16.5 | 16.5 | 0.75 | 8.7 | O 89%; bends SeO₃ groups |
| 361.6 | A | 0 | 2.34 | 16.4 | 16.3 | 0.75 | 8.5 | O 90%; bends SeO₃ groups |
| 373.2 | A | 0 | 0 | 0.0003 | 0.0012 | 0.64 | 0.0 | O 90%; bends SeO₃ groups |
| 378.5 | A | 0.0116 | 2.39 | 17.2 | 17.2 | 0.71 | 8.4 | O 89%; bends SeO₃ groups |
| 384.4 | A | 0.0144 | 2.19 | 16.0 | 16.0 | 0.70 | 7.6 | O 90%; bends SeO₃ groups |
| 385.0 | A | 0.0001 | 0.0098 | 0.0734 | 0.0518 | 0.67 | 0.0 | O 90%; bends SeO₃ groups |
| 412.0 | A | 0.130 | 5.52 | 44.5 | 44.6 | 0.59 | 19.3 | O 88%; bends SeO₃ groups |
| 421.5 | A | 0 | 0.0009 | 0.0078 | 0.0071 | 0.51 | 0.0 | O 87%; bends SeO₃ groups |
| 427.9 | A | 0 | 0 | 0 | 0.0009 | 0.34 | 0.0 | O 75%, Se 24%; bends SeO₃ groups |
| 440.2 | A | 0 | 0 | 0.0002 | 0.0370 | 0.75 | 0.0 | O 80%, Se 18%; bends SeO₃ groups |
| 441.3 | A | 0.0006 | 1.09 | 7.63 | 7.60 | 0.75 | 3.0 | O 79%, Se 19%; bends SeO₃ groups |
| 448.9 | A | 0 | 1.25 | 8.73 | 8.74 | 0.75 | 3.4 | O 80%, Se 19%; bends SeO₃ groups |
| 464.3 | A | 0.969 | 3.10 | 65.3 | 65.3 | 0.17 | 24.0 | O 84%, Se 16%; bends SeO₃ groups |
| 484.7 | A | 0 | 0 | 0.0009 | 0.0009 | 0.17 | 0.0 | O 78%; bends SeO₃ groups |
| 670.7 | A | 0 | 0.0002 | 0.0027 | 0.0183 | 0.38 | 0.0 | O 82%, Se 18%; stretches Se–O out of phase |
| 686.8 | A | 0.0681 | 22.1 | 158 | 158 | 0.72 | 34.5 | O 83%, Se 17%; stretches Se–O out of phase |
| 699.8 | A | 1.19 | 9.06 | 117 | 117 | 0.30 | 25.0 | O 81%, Se 19%; stretches Se–O out of phase |
| 701.9 | A | 0.0008 | 0.0056 | 0.0733 | 0.0574 | 0.30 | 0.0 | O 82%, Se 18%; stretches Se–O out of phase |
| 730.3 | A | 0.0001 | 0.0012 | 0.0131 | 1.73 | 0.37 | 0.4 | O 85%; stretches Se–O |
| 737.9 | A | 6.11 | 6.08 | 317 | 315 | 0.06 | 63.0 | O 85%; stretches Se–O |
| 746.2 | A | 1.10 | 8.82 | 111 | 111 | 0.31 | 22.0 | O 81%, Se 19%; stretches Se–O out of phase |
| 759.7 | A | 0 | 0.0008 | 0.0069 | 0.658 | 0.55 | 0.1 | O 82%, Se 18%; stretches Se–O out of phase |
| 760.5 | A | 0 | 0.0014 | 0.0104 | 1.41 | 0.69 | 0.3 | O 82%, Se 18%; stretches Se–O out of phase |
| 761.9 | A | 0.0293 | 10.6 | 75.6 | 75.4 | 0.73 | 14.5 | O 81%, Se 19%; stretches Se–O out of phase |
| 772.2 | A | 5.80 | 20.0 | 401 | 396 | 0.18 | 74.7 | O 84%, Se 16%; stretches Se–O |
| 781.0 | A | 0 | 0.0003 | 0.0024 | 1.38 | 0.46 | 0.3 | O 85%, Se 15%; stretches Se–O |
| 807.7 | A | 0.0016 | 0.0024 | 0.0882 | 3.08 | 0.09 | 0.5 | O 86%; stretches Se–O |
| 810.2 | A | 7.21 | 11.0 | 402 | 398 | 0.09 | 70.7 | O 87%; stretches Se–O |
| 819.3 | A | 0 | 0.0001 | 0.0012 | 1.10 | 0.22 | 0.2 | O 89%; stretches Se–O symmetrically |
| 830.5 | A | 4.41 | 2.43 | 215 | 214 | 0.03 | 36.8 | O 89%; stretches Se–O symmetrically |
| 843.0 | A | 0 | 0.0001 | 0.0027 | 0.493 | 0.18 | 0.1 | O 85%; stretches Se–O |
| 850.6 | A | 11.1 | 14.0 | 599 | 599 | 0.08 | 100.0 | O 85%; stretches Se–O |

The Raman tensors are static ones, which hold for a laser well below the crystal's electronic transitions. On its k-mesh, r²SCAN+rVV10 gives a gap of 3.22 eV and a smallest direct gap of 3.48 eV. The r²SCAN run for the field gives a gap of 3.34 eV on its own mesh. HSE06 gives 4.36 eV, on the mesh of its run in a field. The laser's 2.33 eV is 0.89 eV below the smallest calculated gap, where the approach to resonance can already strengthen some lines more than others.

These gaps are only a guide to where absorption starts, since semilocal functionals tend to make gaps too small, a k-mesh can miss the band edges, and excitons are left out. The modes' frequencies and symmetries don't depend on the laser, but the strengths are those of scattering far from resonance, and a spectrum measured with this laser may have different ones.

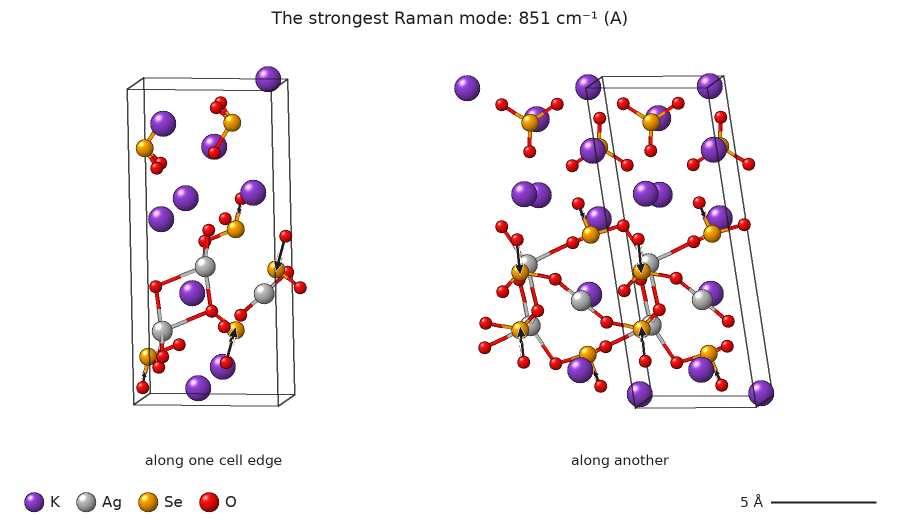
The strongest Raman mode of polymorph F2 of K3AgSe2O6, at 851 cm⁻¹ (A). Its kinetic energy and motion: O 85%; stretches Se–O. The arrows give the atoms' displacements, much enlarged and seen along two edges of the cell. Those under 15% of the largest are left out.

With each line a Lorentzian of 6 cm⁻¹, an assumed width, the spectrum's peaks are as follows, in % of the tallest.

| cm⁻¹ | Height |
| --- | --- |
| 36 | 19.6 |
| 44 | 13.8 |
| 52 | 27.2 |
| 69 | 15.8 |
| 74 | 11.9 |
| 84 | 13.1 |
| 90 | 9.8 |
| 95 | 9.7 |
| 108 | 10.2 |
| 115 | 8.0 |
| 122 | 5.5 |
| 132 | 9.4 |
| 138 | 10.5 |
| 144 | 10.2 |
| 154 | 30.1 |
| 171 | 3.8 |
| 179 | 3.5 |
| 189 | 7.5 |
| 204 | 4.5 |
| 213 | 14.2 |
| 227 | 4.0 |
| 246 | 2.2 |
| 328 | 5.6 |
| 360 | 15.6 |
| 379 | 10.7 |
| 384 | 10.0 |
| 412 | 19.5 |
| 442 | 4.1 |
| 449 | 4.8 |
| 464 | 24.0 |
| 687 | 35.8 |
| 700 | 27.2 |
| 738 | 65.9 |
| 746 | 31.0 |
| 762 | 22.7 |
| 772 | 76.4 |
| 810 | 72.0 |
| 830 | 40.3 |
| 850 | 100.0 |

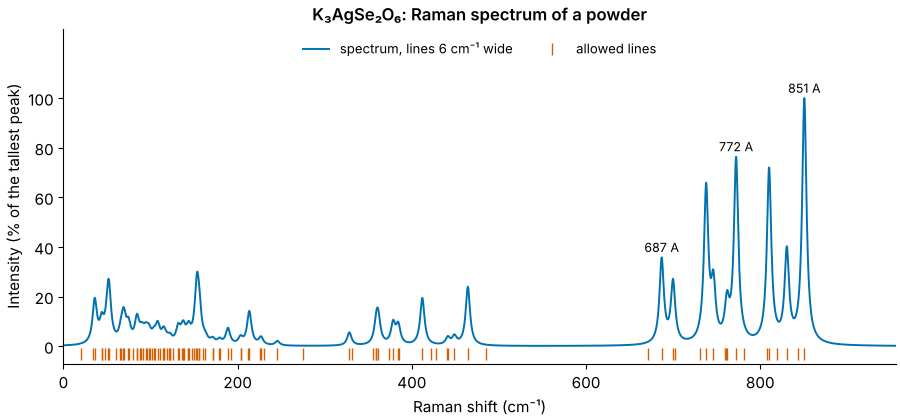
The Stokes Raman spectrum of a powder of polymorph F2 of K3AgSe2O6, for a laser at 532 nm and 300 K, with resonance left out, with an assumed width of 6 cm⁻¹. The ticks mark every real line that symmetry allows.

## Error bars

The program's bound of 0.874 Å² is 5% of the largest slope, 16 Å². An area goes as a slope's square, so the strongest lines' areas are within about 11%, and weak lines' less well.

The error bars are numerical, and rounded up. They leave out the functional's own error, which is usually the larger, and all effects of temperature.

```
Our DFT code, r²SCAN, the Raman tensors by third-order perturbation theory: 36 atoms (P1 at rest), 3×3×1 k-points, 500 eV, 3.8 min on one NVIDIA GB200 GPU
```

## Limits

The polarisability is the static one. Widths are assumed, and overtones and longitudinal lines are left out.
